# Optical properties: Y2Ti3Pb3H30, polymorph S15

The nominal charges in Y2Ti3Pb3H30 are Y +3, Ti +4, Pb +4 and H -1.

It is one ordered structure, in space group P1.



### Set-up

The cell has 38 atoms, and these vectors in Å, which fix the axes x, y and z and all fractional coordinates: a₁ = (3.2922, -0.0136, 0.0090); a₂ = (0.0149, 3.3683, -0.0090); a₃ = (0.2984, 1.5594, 40.1826). The ground state is that of r²SCAN+rVV10 in VASP, at 600 eV on a 10×10×1 mesh, with 136 valence electrons.

```
       N       E                     dE             d eps       ncg     rms          rms(c)
DAV:   1    -0.408776173797E+03   -0.40878E+03   -0.10019E+02 19288   0.456E+01    0.178E+01
DAV:   2    -0.229480855249E+04   -0.18860E+04   -0.11385E+04 19008   0.170E+02    0.169E+02
DAV:   3    -0.525872118548E+03    0.17689E+04   -0.93843E+02 20872   0.252E+02    0.800E+01
DAV:   4    -0.363342111187E+03    0.16253E+03   -0.73520E+02 19472   0.190E+02    0.294E+01
DAV:   5    -0.338424881653E+03    0.24917E+02   -0.53832E+02 19360   0.959E+01    0.223E+01
DAV:   6    -0.358144456680E+03   -0.19720E+02   -0.28378E+02 19320   0.713E+01    0.991E+00
DAV:   7    -0.361954512469E+03   -0.38101E+01   -0.57666E+01 18760   0.307E+01    0.594E+00
DAV:   8    -0.362445066256E+03   -0.49055E+00   -0.49945E+00 19176   0.955E+00    0.475E+00
DAV:   9    -0.362315947402E+03    0.12912E+00   -0.53669E-01 18832   0.410E+00    0.421E+00
DAV:  10    -0.362187244311E+03    0.12870E+00   -0.15269E-01 18640   0.237E+00    0.367E+00
DAV:  11    -0.361944163689E+03    0.24308E+00   -0.28954E-01 16584   0.360E+00    0.263E+00
DAV:  12    -0.361873135977E+03    0.71028E-01   -0.29182E-01 16992   0.433E+00    0.176E+00
DAV:  13    -0.361863727760E+03    0.94082E-02   -0.92180E-02 18024   0.206E+00    0.156E+00
DAV:  14    -0.361826723493E+03    0.37004E-01   -0.42340E-02 18040   0.135E+00    0.125E+00
DAV:  15    -0.361771336531E+03    0.55387E-01   -0.59823E-02 16312   0.166E+00    0.802E-01
DAV:  16    -0.361726487053E+03    0.44849E-01   -0.28229E-02 16888   0.145E+00    0.689E-01
DAV:  17    -0.361677147745E+03    0.49339E-01   -0.17242E-02 18216   0.100E+00    0.489E-01
DAV:  18    -0.361656680685E+03    0.20467E-01   -0.80417E-03 16888   0.487E-01    0.397E-01
DAV:  19    -0.361624559177E+03    0.32122E-01   -0.10491E-02 18864   0.629E-01    0.273E-01
DAV:  20    -0.361608324329E+03    0.16235E-01   -0.92848E-03 17624   0.640E-01    0.263E-01
DAV:  21    -0.361600083048E+03    0.82413E-02   -0.41429E-03 18768   0.339E-01    0.212E-01
DAV:  22    -0.361589604086E+03    0.10479E-01   -0.33995E-03 15968   0.324E-01    0.160E-01
DAV:  23    -0.361583457028E+03    0.61471E-02   -0.33936E-03 17168   0.303E-01    0.107E-01
DAV:  24    -0.361581415020E+03    0.20420E-02   -0.24569E-03 16848   0.220E-01    0.734E-02
DAV:  25    -0.361580963703E+03    0.45132E-03   -0.15621E-03 15584   0.117E-01    0.614E-02
DAV:  26    -0.361580688158E+03    0.27554E-03   -0.28791E-04 13240   0.729E-02    0.537E-02
DAV:  27    -0.361579857162E+03    0.83100E-03   -0.29972E-04 14952   0.133E-01    0.327E-02
DAV:  28    -0.361579393945E+03    0.46322E-03   -0.36994E-04 15976   0.149E-01    0.115E-02
DAV:  29    -0.361579352596E+03    0.41349E-04   -0.35569E-04 14120   0.769E-02    0.768E-03
DAV:  30    -0.361579359045E+03   -0.64487E-05   -0.17873E-04 10824   0.431E-02    0.751E-03
DAV:  31    -0.361579355762E+03    0.32833E-05   -0.18356E-05 10384   0.318E-02
   1 F= -.36157936E+03 E0= -.36156431E+03  d E =-.300912E-01
```

Its density was then held while many empty bands were found on other meshes. ε₂ is the sum of the squared dipoles of all the vertical transitions at each energy, broadened by Gaussians of 0.2 eV, and ε₁ follows from it by the Kramers–Kronig relation. This treats electrons and holes as independent, so it has no excitons, no local fields and no transitions that need a phonon. These are the optical run's main settings.

```
ENCUT = 600
NBANDS = 204
ISMEAR = 0
SIGMA = 0.2
METAGGA = R2SCAN
LUSE_VDW = True
BPARAM = 11.95
CPARAM = 0.0093
ICHARG = 11
LOPTICS = True
OMEGAMAX = 120
NEDOS = 12001
CSHIFT = 0.01
```

### Convergence

Bands cross the Fermi level, so there is no gap, and the free electrons screen light with a plasma energy ωp, which their velocities at the Fermi level set. The run has no spin. Magnetic order or a larger cell, which it doesn't allow, could open a gap. A run is complete up to its top band's lowest level, measured from the Fermi level, and VASP rounds the number of bands up to suit its processors.

On the 10×10×2 mesh VASP gives this tensor of ωp², in eV²:

```
 plasma frequency squared (from intraband transitions)
       4.251       0.019       0.012
       0.019       8.116      -0.022
       0.012      -0.022       0.000
```

On the 11×10×2 mesh VASP gives this tensor of ωp², in eV²:

```
 plasma frequency squared (from intraband transitions)
       4.369      -0.003       0.012
      -0.003       5.406      -0.014
       0.012      -0.014       0.000
```

On the 11×11×2 mesh VASP gives this tensor of ωp², in eV²:

```
 plasma frequency squared (from intraband transitions)
       4.975       0.023       0.013
       0.023       8.903      -0.024
       0.013      -0.024       0.000
```

| Mesh | Distinct points | Bands | Complete to (eV) | ωp² along x (eV²) | Along y | Along z |
| --- | --- | --- | --- | --- | --- | --- |
| 10×10×2 | 104 | 208 | 21.53 | 4.25 | 8.12 | 0.00 |
| 11×10×2 | 112 | 208 | 21.46 | 4.37 | 5.41 | 0.00 |
| 11×11×2 | 122 | 208 | 21.42 | 4.97 | 8.90 | 0.00 |

A metal's sums are rough, so the meshes are averaged. The free electrons add −ωp² / (ω (ω + iγ)) to the tensor, with an assumed damping γ of 0.1 eV. VASP's mean ωp² is 4.002 eV², whose root is 2.00 eV. That is rough, and its filling is smeared by 0.2 eV. The calculation of the carriers, which interpolates the bands to a far denser mesh, gave principal plasma energies of under 0.01, 2.368 and 2.515 eV. Those are used from here on, along their own axes: under 0.01 eV along (0.00, 0.00, 1.00), 2.368 eV along (1.00, 0.00, 0.00) and 2.515 eV along (0.00, 1.00, 0.00).

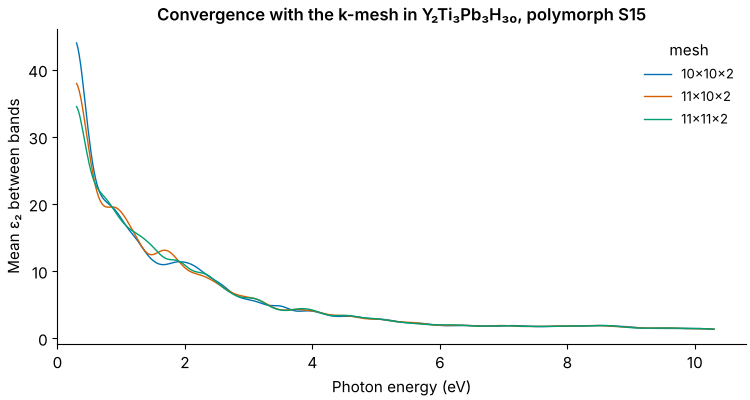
The mean ε₂ of transitions between bands on each k-mesh, as calculated, with no shift and no further smoothing.

### The spectrum

 These are rows of VASP's imaginary part, every 0.1 eV and then every 0.5, on the 11×11×2 mesh, which has only the transitions between bands.

```
  frequency dependent IMAGINARY DIELECTRIC FUNCTION (independent particle, no local field effects) density-density
     E(ev)      X         Y         Z
    0.100000   20.946309   34.059411    3.002191
    0.200000   34.662880   54.887037    5.574442
    0.300000   38.014656   58.205892    7.314594
    0.400000   33.371125   50.782750    8.194855
    0.500000   27.178132   41.608051    8.823219
    0.600000   24.245512   34.237079   10.005605
    0.700000   24.133241   28.380808   11.816803
    0.800000   24.167288   23.385095   13.394634
    0.900000   23.432819   19.368809   13.949341
    1.000000   22.279870   16.878091   13.569755
    1.100000   20.824075   15.860993   12.963812
    1.200000   19.437443   15.445267   12.659166
    1.300000   18.443638   14.754153   12.506164
    1.400000   17.780196   13.548842   12.148596
    1.500000   17.321721   11.905083   11.531884
    1.600000   16.632430   10.293696   10.836339
    1.700000   15.362719    9.792548   10.469988
    1.800000   13.825452   10.587927   10.627424
    1.900000   12.464518   11.296831   10.737748
    2.000000   11.382729   10.891173   10.341887
    2.100000   10.718188    9.858833    9.923364
    2.200000   10.574308    9.046295    9.914036
    2.300000   10.478372    8.584939    9.890028
    2.400000    9.775315    8.068928    9.551410
    2.500000    8.467495    7.242564    9.283062
    2.600000    7.124075    6.307073    9.185418
    2.700000    6.210575    5.582576    8.818026
    2.800000    5.824191    5.152823    8.081689
    2.900000    5.815263    4.954577    7.449409
    3.000000    5.900024    4.897093    7.243454
    3.100000    5.749562    4.809953    7.130998
    3.200000    5.231391    4.560738    6.673788
    3.300000    4.536845    4.244086    5.994566
    3.400000    3.939220    4.027346    5.431017
    3.500000    3.522946    3.955923    5.113345
    3.600000    3.282020    4.030547    5.103567
    3.700000    3.219669    4.164065    5.398626
    3.800000    3.200445    4.128270    5.847485
    3.900000    3.057315    3.853208    6.222343
    4.000000    2.813329    3.500827    6.258423
    4.100000    2.572890    3.197674    5.865884
    4.200000    2.377352    3.004963    5.295786
    4.300000    2.252980    2.988272    4.894945
    4.400000    2.227327    3.116649    4.781310
    4.500000    2.268355    3.243507    4.719676
    4.600000    2.331435    3.262554    4.395877
    4.700000    2.462102    3.158716    3.874294
    4.800000    2.722450    2.944736    3.451924
    4.900000    2.987953    2.682363    3.246152
    5.000000    3.034245    2.479550    3.183591
    5.100000    2.840970    2.360993    3.142711
    5.200000    2.588349    2.256197    3.044116
    5.300000    2.410837    2.155088    2.888831
    5.400000    2.331143    2.101484    2.690966
    5.500000    2.325533    2.063824    2.450642
    5.600000    2.312151    2.008020    2.229706
    5.700000    2.217972    1.989034    2.095943
    5.800000    2.073551    2.028902    2.021254
    5.900000    1.966120    2.062395    1.963653
    6.000000    1.949059    2.057101    1.929396
    6.100000    1.994894    2.056939    1.898824
    6.200000    2.040134    2.093497    1.819928
    6.300000    2.036940    2.134892    1.692687
    6.400000    1.980120    2.132065    1.564604
    6.500000    1.931261    2.080069    1.471371
    6.600000    1.937303    2.010740    1.441700
    6.700000    1.968025    1.942746    1.485399
    6.800000    1.989326    1.905593    1.553970
    6.900000    1.997041    1.944665    1.582390
    7.000000    1.975925    2.025300    1.566811
    7.100000    1.920609    2.047042    1.545741
    7.200000    1.869209    1.991416    1.534192
    7.300000    1.853131    1.928280    1.540010
    7.400000    1.858584    1.885446    1.572979
    7.500000    1.868497    1.830216    1.601647
    7.600000    1.900732    1.751857    1.590976
    7.700000    1.976692    1.681778    1.571900
    7.800000    2.050864    1.658422    1.600464
    7.900000    2.021207    1.692707    1.690760
    8.000000    1.872162    1.754868    1.816960
    8.100000    1.728088    1.801724    1.923771
    8.200000    1.704409    1.821897    1.949558
    8.300000    1.789594    1.850774    1.881078
    8.400000    1.889786    1.923042    1.780278
    8.500000    1.937073    2.012366    1.721497
    8.600000    1.920041    2.049781    1.709733
    8.700000    1.830175    1.998694    1.706143
    8.800000    1.676212    1.889525    1.691040
    8.900000    1.529504    1.770356    1.658953
    9.000000    1.456416    1.661907    1.604305
    9.100000    1.450876    1.573069    1.535226
    9.200000    1.479579    1.515167    1.479402
    9.300000    1.521301    1.494795    1.462840
    9.400000    1.549330    1.499880    1.487734
    9.500000    1.539187    1.504532    1.530480
    9.600000    1.495196    1.493692    1.551459
    9.700000    1.448910    1.468141    1.538532
    9.800000    1.423900    1.439407    1.526432
    9.900000    1.404347    1.418498    1.542819
   10.000000    1.359628    1.393593    1.585304
   10.100000    1.289703    1.342816    1.636083
   10.200000    1.220045    1.275999    1.666426
   10.300000    1.173822    1.226619    1.667649
   10.500000    1.217265    1.213766    1.698848
   11.000000    1.918601    1.785963    2.537805
   11.500000    2.109705    2.096616    3.552303
   12.000000    1.725297    1.510041    2.130472
   12.500000    1.742621    1.586394    1.463217
   13.000000    1.421710    1.395695    1.002912
   13.500000    1.213711    1.123823    1.083548
   14.000000    0.986643    0.998562    1.000174
   14.500000    0.824997    0.806717    0.828563
   15.000000    0.750527    0.720814    0.741256
   15.500000    0.674404    0.649861    0.701097
   16.000000    0.561318    0.631726    0.667812
   16.500000    0.551706    0.573255    0.579227
   17.000000    0.471669    0.488912    0.488726
   17.500000    0.479510    0.489630    0.469491
   18.000000    0.487398    0.492326    0.457062
   18.500000    0.437163    0.469176    0.448673
   19.000000    0.431219    0.460779    0.428408
   19.500000    0.374721    0.411299    0.410430
   20.000000    0.359362    0.381900    0.358361
   20.500000    0.331616    0.363447    0.329678
   21.000000    0.326712    0.349669    0.313981
```

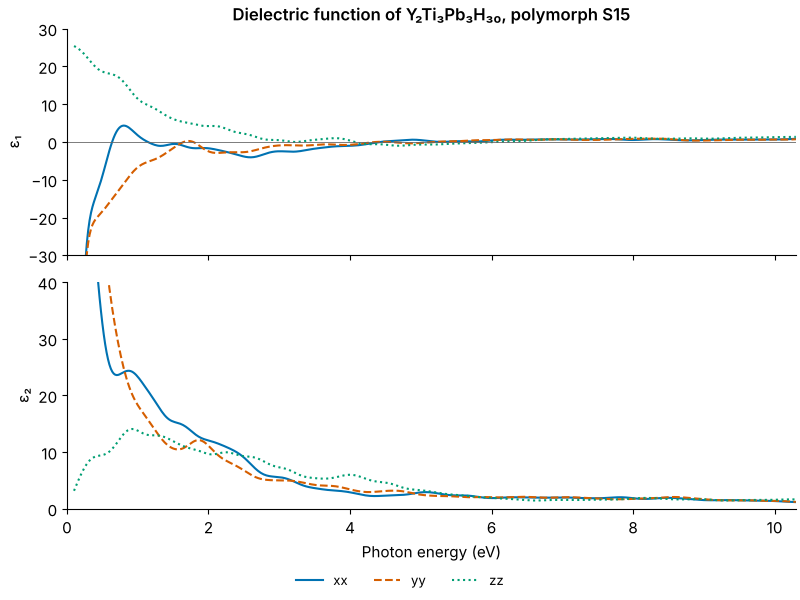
The real (top) and imaginary (bottom) diagonal parts of the dielectric tensor from independent transitions in r²SCAN+rVV10, with the free electrons' term. It is drawn from 0.1 eV, with the scales cut.

The table gives the tensor that results, in the axes above, each value as a mean over 0.02 eV. The complex index is n + ik = √ε, the absorption coefficient is α = 4πk/λ, and the reflectance face on is |(√ε − 1)/(√ε + 1)|². In the table n, k and α are those of the mean of the tensor's diagonal, and R is the mean over its three principal polarisations.

| Energy (eV) | ε₁ xx | ε₁ yy | ε₁ zz | ε₂ xx | ε₂ yy | ε₂ zz | n | k | α (1/µm) | R (%) |
| --- | --- | --- | --- | --- | --- | --- | --- | --- | --- | --- |
| 0.2 | -59.46 | -60.75 | 24.11 | 96.64 | 125.05 | 6.08 | 5.019 | 7.564 | 15.33 | 70.5 |
| 0.3 | -23.40 | -26.70 | 22.06 | 62.57 | 85.39 | 8.23 | 4.666 | 5.579 | 16.96 | 65.9 |
| 0.4 | -14.83 | -20.60 | 19.94 | 45.76 | 65.29 | 9.19 | 4.198 | 4.774 | 19.35 | 63.3 |
| 0.5 | -9.05 | -18.42 | 18.63 | 32.74 | 50.11 | 9.47 | 3.739 | 4.115 | 20.85 | 60.7 |
| 0.6 | -2.27 | -16.05 | 18.10 | 25.44 | 38.89 | 10.09 | 3.516 | 3.527 | 21.45 | 57.6 |
| 0.7 | 2.71 | -13.59 | 17.47 | 23.59 | 30.82 | 11.50 | 3.484 | 3.153 | 22.37 | 55.5 |
| 0.8 | 4.33 | -11.11 | 15.92 | 24.09 | 24.91 | 13.16 | 3.464 | 2.991 | 24.25 | 54.7 |
| 0.9 | 3.44 | -8.65 | 13.58 | 24.29 | 20.84 | 14.04 | 3.370 | 2.927 | 26.70 | 53.8 |
| 1.0 | 1.76 | -6.71 | 11.42 | 23.30 | 18.30 | 13.79 | 3.221 | 2.866 | 29.05 | 52.6 |
| 1.1 | 0.44 | -5.58 | 10.14 | 21.61 | 16.48 | 13.17 | 3.069 | 2.784 | 31.04 | 51.4 |
| 1.2 | -0.49 | -4.89 | 9.27 | 19.81 | 14.71 | 12.96 | 2.930 | 2.700 | 32.84 | 50.4 |
| 1.3 | -1.01 | -4.08 | 8.18 | 17.89 | 12.92 | 12.91 | 2.796 | 2.606 | 34.34 | 49.2 |
| 1.4 | -0.87 | -2.94 | 7.01 | 16.23 | 11.47 | 12.55 | 2.695 | 2.489 | 35.32 | 47.4 |
| 1.5 | -0.52 | -1.64 | 6.09 | 15.39 | 10.64 | 11.93 | 2.649 | 2.389 | 36.32 | 45.4 |
| 1.6 | -0.73 | -0.44 | 5.48 | 15.00 | 10.51 | 11.30 | 2.625 | 2.336 | 37.89 | 44.2 |
| 1.7 | -1.33 | 0.24 | 5.09 | 14.29 | 11.10 | 10.80 | 2.595 | 2.324 | 40.05 | 43.8 |
| 1.8 | -1.66 | -0.14 | 4.71 | 13.26 | 11.92 | 10.47 | 2.539 | 2.340 | 42.69 | 44.1 |
| 1.9 | -1.62 | -1.37 | 4.32 | 12.47 | 12.02 | 10.06 | 2.446 | 2.354 | 45.33 | 44.4 |
| 2.0 | -1.67 | -2.49 | 4.20 | 12.04 | 11.11 | 9.66 | 2.340 | 2.337 | 47.38 | 44.5 |
| 2.1 | -1.99 | -2.90 | 4.21 | 11.66 | 9.85 | 9.65 | 2.254 | 2.304 | 49.04 | 44.6 |
| 2.2 | -2.39 | -2.83 | 3.84 | 11.18 | 8.84 | 9.92 | 2.183 | 2.286 | 50.97 | 44.7 |
| 2.3 | -2.84 | -2.73 | 3.12 | 10.63 | 8.15 | 9.91 | 2.095 | 2.282 | 53.19 | 44.8 |
| 2.4 | -3.35 | -2.73 | 2.55 | 9.96 | 7.51 | 9.55 | 1.988 | 2.265 | 55.10 | 44.9 |
| 2.5 | -3.85 | -2.70 | 2.22 | 9.05 | 6.77 | 9.27 | 1.877 | 2.228 | 56.46 | 45.0 |
| 2.6 | -4.07 | -2.45 | 1.77 | 7.85 | 5.99 | 9.16 | 1.767 | 2.169 | 57.16 | 44.8 |
| 2.7 | -3.76 | -1.97 | 1.14 | 6.68 | 5.41 | 8.85 | 1.675 | 2.083 | 57.00 | 43.7 |
| 2.8 | -3.14 | -1.48 | 0.67 | 5.96 | 5.13 | 8.24 | 1.621 | 1.986 | 56.37 | 41.6 |
| 2.9 | -2.64 | -1.12 | 0.53 | 5.69 | 5.03 | 7.65 | 1.603 | 1.910 | 56.13 | 39.7 |
| 3.0 | -2.47 | -0.92 | 0.48 | 5.57 | 5.01 | 7.31 | 1.592 | 1.872 | 56.92 | 38.7 |
| 3.1 | -2.53 | -0.85 | 0.24 | 5.32 | 4.99 | 7.02 | 1.553 | 1.859 | 58.42 | 38.7 |
| 3.2 | -2.58 | -0.89 | 0.01 | 4.85 | 4.90 | 6.49 | 1.480 | 1.828 | 59.30 | 38.7 |
| 3.3 | -2.41 | -0.95 | 0.09 | 4.29 | 4.70 | 5.90 | 1.413 | 1.757 | 58.75 | 37.8 |
| 3.4 | -2.08 | -0.92 | 0.36 | 3.88 | 4.44 | 5.55 | 1.383 | 1.672 | 57.61 | 36.3 |
| 3.5 | -1.78 | -0.80 | 0.57 | 3.64 | 4.21 | 5.40 | 1.378 | 1.603 | 56.86 | 34.7 |
| 3.6 | -1.54 | -0.67 | 0.74 | 3.45 | 4.10 | 5.32 | 1.383 | 1.550 | 56.56 | 33.3 |
| 3.7 | -1.32 | -0.64 | 0.92 | 3.30 | 4.06 | 5.35 | 1.397 | 1.515 | 56.83 | 32.4 |
| 3.8 | -1.16 | -0.72 | 1.00 | 3.20 | 3.96 | 5.55 | 1.406 | 1.506 | 58.01 | 32.1 |
| 3.9 | -1.07 | -0.79 | 0.82 | 3.09 | 3.72 | 5.85 | 1.394 | 1.513 | 59.82 | 32.4 |
| 4.0 | -1.01 | -0.76 | 0.36 | 2.90 | 3.41 | 6.00 | 1.353 | 1.517 | 61.49 | 32.5 |
| 4.1 | -0.90 | -0.60 | -0.17 | 2.64 | 3.14 | 5.82 | 1.294 | 1.494 | 62.08 | 31.9 |
| 4.2 | -0.67 | -0.35 | -0.52 | 2.39 | 2.97 | 5.40 | 1.247 | 1.438 | 61.23 | 30.2 |
| 4.3 | -0.35 | -0.11 | -0.60 | 2.25 | 2.95 | 4.98 | 1.237 | 1.372 | 59.81 | 27.9 |
| 4.4 | -0.06 | 0.03 | -0.59 | 2.25 | 3.03 | 4.76 | 1.255 | 1.334 | 59.49 | 26.3 |
| 4.5 | 0.14 | 0.05 | -0.72 | 2.32 | 3.13 | 4.62 | 1.262 | 1.330 | 60.67 | 25.9 |
| 4.6 | 0.27 | -0.04 | -0.93 | 2.37 | 3.19 | 4.34 | 1.240 | 1.331 | 62.07 | 26.2 |
| 4.7 | 0.40 | -0.20 | -1.00 | 2.41 | 3.15 | 3.91 | 1.204 | 1.311 | 62.46 | 26.2 |
| 4.8 | 0.54 | -0.35 | -0.88 | 2.51 | 2.96 | 3.56 | 1.181 | 1.274 | 62.00 | 25.8 |
| 4.9 | 0.60 | -0.36 | -0.74 | 2.70 | 2.69 | 3.38 | 1.175 | 1.244 | 61.78 | 25.3 |
| 5.0 | 0.49 | -0.26 | -0.68 | 2.89 | 2.47 | 3.26 | 1.168 | 1.230 | 62.36 | 25.1 |
| 5.1 | 0.27 | -0.12 | -0.69 | 2.92 | 2.34 | 3.11 | 1.144 | 1.220 | 63.05 | 24.9 |
| 5.2 | 0.09 | 0.01 | -0.68 | 2.79 | 2.27 | 2.90 | 1.111 | 1.195 | 62.97 | 24.5 |
| 5.3 | 0.03 | 0.11 | -0.60 | 2.58 | 2.24 | 2.70 | 1.085 | 1.154 | 62.00 | 23.6 |
| 5.4 | 0.09 | 0.16 | -0.49 | 2.41 | 2.21 | 2.55 | 1.076 | 1.111 | 60.83 | 22.4 |
| 5.5 | 0.19 | 0.19 | -0.41 | 2.36 | 2.15 | 2.45 | 1.075 | 1.079 | 60.15 | 21.5 |
| 5.6 | 0.19 | 0.27 | -0.36 | 2.35 | 2.07 | 2.35 | 1.070 | 1.054 | 59.83 | 20.8 |
| 5.7 | 0.13 | 0.38 | -0.31 | 2.28 | 2.03 | 2.22 | 1.059 | 1.027 | 59.30 | 20.2 |
| 5.8 | 0.13 | 0.46 | -0.23 | 2.11 | 2.05 | 2.08 | 1.050 | 0.992 | 58.29 | 19.3 |
| 5.9 | 0.24 | 0.48 | -0.13 | 1.95 | 2.06 | 1.98 | 1.049 | 0.952 | 56.91 | 18.1 |
| 6.0 | 0.41 | 0.50 | -0.04 | 1.88 | 2.03 | 1.91 | 1.061 | 0.914 | 55.59 | 16.8 |
| 6.1 | 0.55 | 0.56 | 0.03 | 1.92 | 1.99 | 1.85 | 1.081 | 0.888 | 54.92 | 15.9 |
| 6.2 | 0.60 | 0.64 | 0.08 | 1.99 | 2.01 | 1.78 | 1.099 | 0.876 | 55.06 | 15.4 |
| 6.3 | 0.59 | 0.67 | 0.14 | 2.02 | 2.06 | 1.69 | 1.106 | 0.870 | 55.56 | 15.2 |
| 6.4 | 0.57 | 0.64 | 0.22 | 2.00 | 2.11 | 1.60 | 1.105 | 0.861 | 55.85 | 14.8 |
| 6.5 | 0.59 | 0.59 | 0.33 | 1.97 | 2.09 | 1.50 | 1.101 | 0.842 | 55.47 | 14.2 |
| 6.6 | 0.63 | 0.57 | 0.48 | 1.95 | 2.03 | 1.45 | 1.107 | 0.817 | 54.64 | 13.3 |
| 6.7 | 0.67 | 0.60 | 0.62 | 1.95 | 1.97 | 1.47 | 1.125 | 0.797 | 54.14 | 12.6 |
| 6.8 | 0.69 | 0.66 | 0.71 | 1.96 | 1.95 | 1.52 | 1.145 | 0.790 | 54.47 | 12.3 |
| 6.9 | 0.70 | 0.70 | 0.74 | 1.98 | 1.98 | 1.56 | 1.159 | 0.794 | 55.52 | 12.4 |
| 7.0 | 0.68 | 0.68 | 0.77 | 1.99 | 2.04 | 1.56 | 1.162 | 0.801 | 56.81 | 12.5 |
| 7.1 | 0.64 | 0.61 | 0.82 | 1.97 | 2.04 | 1.54 | 1.155 | 0.802 | 57.69 | 12.6 |
| 7.2 | 0.63 | 0.56 | 0.87 | 1.93 | 1.99 | 1.54 | 1.147 | 0.793 | 57.86 | 12.4 |
| 7.3 | 0.65 | 0.54 | 0.93 | 1.88 | 1.93 | 1.56 | 1.146 | 0.779 | 57.65 | 12.1 |
| 7.4 | 0.70 | 0.54 | 0.97 | 1.85 | 1.86 | 1.58 | 1.150 | 0.767 | 57.56 | 11.8 |
| 7.5 | 0.74 | 0.55 | 0.99 | 1.85 | 1.79 | 1.61 | 1.156 | 0.757 | 57.56 | 11.6 |
| 7.6 | 0.79 | 0.59 | 1.02 | 1.89 | 1.73 | 1.61 | 1.166 | 0.748 | 57.61 | 11.3 |
| 7.7 | 0.78 | 0.66 | 1.06 | 1.97 | 1.68 | 1.62 | 1.179 | 0.746 | 58.19 | 11.2 |
| 7.8 | 0.70 | 0.73 | 1.11 | 2.03 | 1.67 | 1.66 | 1.188 | 0.752 | 59.46 | 11.3 |
| 7.9 | 0.57 | 0.80 | 1.14 | 1.99 | 1.69 | 1.72 | 1.188 | 0.758 | 60.71 | 11.6 |
| 8.0 | 0.52 | 0.84 | 1.14 | 1.86 | 1.74 | 1.81 | 1.187 | 0.759 | 61.55 | 11.7 |
| 8.1 | 0.59 | 0.85 | 1.07 | 1.74 | 1.79 | 1.89 | 1.189 | 0.760 | 62.36 | 11.6 |
| 8.2 | 0.69 | 0.86 | 0.97 | 1.73 | 1.82 | 1.91 | 1.193 | 0.763 | 63.43 | 11.5 |
| 8.3 | 0.75 | 0.87 | 0.88 | 1.81 | 1.86 | 1.86 | 1.195 | 0.772 | 64.93 | 11.7 |
| 8.4 | 0.71 | 0.86 | 0.84 | 1.89 | 1.95 | 1.78 | 1.192 | 0.786 | 66.94 | 12.1 |
| 8.5 | 0.62 | 0.77 | 0.85 | 1.92 | 2.04 | 1.70 | 1.178 | 0.802 | 69.06 | 12.5 |
| 8.6 | 0.52 | 0.63 | 0.89 | 1.89 | 2.07 | 1.65 | 1.155 | 0.809 | 70.53 | 12.9 |
| 8.7 | 0.45 | 0.49 | 0.94 | 1.80 | 2.01 | 1.64 | 1.128 | 0.805 | 71.01 | 13.0 |
| 8.8 | 0.42 | 0.40 | 0.96 | 1.69 | 1.89 | 1.67 | 1.106 | 0.792 | 70.67 | 12.9 |
| 8.9 | 0.45 | 0.37 | 0.93 | 1.59 | 1.77 | 1.69 | 1.088 | 0.774 | 69.82 | 12.5 |
| 9.0 | 0.51 | 0.38 | 0.88 | 1.52 | 1.66 | 1.66 | 1.075 | 0.751 | 68.50 | 11.9 |
| 9.1 | 0.58 | 0.42 | 0.87 | 1.50 | 1.57 | 1.58 | 1.071 | 0.724 | 66.77 | 11.2 |
| 9.2 | 0.63 | 0.48 | 0.92 | 1.51 | 1.51 | 1.50 | 1.077 | 0.699 | 65.18 | 10.5 |
| 9.3 | 0.64 | 0.53 | 1.00 | 1.52 | 1.48 | 1.46 | 1.091 | 0.683 | 64.38 | 10.0 |
| 9.4 | 0.63 | 0.58 | 1.08 | 1.52 | 1.48 | 1.48 | 1.104 | 0.677 | 64.46 | 9.9 |
| 9.5 | 0.62 | 0.60 | 1.12 | 1.50 | 1.49 | 1.52 | 1.111 | 0.676 | 65.10 | 9.9 |
| 9.6 | 0.62 | 0.59 | 1.13 | 1.46 | 1.50 | 1.54 | 1.111 | 0.675 | 65.63 | 9.8 |
| 9.7 | 0.64 | 0.57 | 1.15 | 1.44 | 1.46 | 1.53 | 1.109 | 0.666 | 65.51 | 9.7 |
| 9.8 | 0.66 | 0.59 | 1.19 | 1.42 | 1.41 | 1.53 | 1.112 | 0.654 | 64.94 | 9.4 |
| 9.9 | 0.66 | 0.63 | 1.24 | 1.40 | 1.39 | 1.55 | 1.121 | 0.645 | 64.72 | 9.2 |
| 10.0 | 0.66 | 0.64 | 1.28 | 1.36 | 1.40 | 1.58 | 1.127 | 0.641 | 65.02 | 9.1 |
| 10.1 | 0.68 | 0.62 | 1.30 | 1.29 | 1.36 | 1.62 | 1.126 | 0.633 | 64.85 | 8.9 |
| 10.2 | 0.74 | 0.63 | 1.31 | 1.22 | 1.28 | 1.64 | 1.127 | 0.613 | 63.34 | 8.4 |
| 10.5 | 1.13 | 0.94 | 1.49 | 1.22 | 1.21 | 1.72 | 1.227 | 0.564 | 59.99 | 7.1 |
| 11.0 | 1.19 | 1.18 | 1.75 | 1.93 | 1.76 | 2.54 | 1.390 | 0.748 | 83.38 | 11.4 |
| 11.5 | 0.46 | 0.42 | 0.13 | 2.13 | 2.11 | 3.57 | 1.217 | 1.070 | 124.67 | 19.3 |
| 12.0 | 0.36 | 0.23 | -0.66 | 1.70 | 1.50 | 2.13 | 0.936 | 0.948 | 115.35 | 19.4 |
| 12.5 | 0.14 | 0.36 | -0.47 | 1.76 | 1.60 | 1.47 | 0.899 | 0.895 | 113.41 | 19.3 |
| 13.0 | 0.01 | 0.03 | -0.20 | 1.41 | 1.43 | 1.01 | 0.784 | 0.817 | 107.68 | 19.1 |
| 13.5 | -0.04 | 0.09 | 0.10 | 1.21 | 1.09 | 1.09 | 0.769 | 0.735 | 100.62 | 16.2 |
| 14.0 | 0.03 | 0.09 | 0.01 | 0.99 | 1.02 | 0.99 | 0.722 | 0.693 | 98.34 | 16.2 |
| 14.5 | 0.07 | 0.15 | 0.07 | 0.83 | 0.80 | 0.83 | 0.680 | 0.606 | 89.04 | 14.7 |
| 15.0 | 0.17 | 0.21 | 0.16 | 0.76 | 0.73 | 0.74 | 0.689 | 0.539 | 81.92 | 12.3 |
| 15.5 | 0.18 | 0.29 | 0.22 | 0.67 | 0.64 | 0.70 | 0.686 | 0.489 | 76.90 | 11.0 |
| 16.0 | 0.27 | 0.35 | 0.25 | 0.57 | 0.63 | 0.67 | 0.698 | 0.444 | 72.08 | 9.4 |
| 16.5 | 0.33 | 0.35 | 0.25 | 0.55 | 0.56 | 0.57 | 0.690 | 0.407 | 68.07 | 8.7 |
| 17.0 | 0.39 | 0.43 | 0.33 | 0.47 | 0.49 | 0.50 | 0.707 | 0.344 | 59.24 | 6.8 |
| 17.5 | 0.45 | 0.49 | 0.39 | 0.48 | 0.50 | 0.47 | 0.741 | 0.324 | 57.51 | 5.5 |
| 18.0 | 0.47 | 0.50 | 0.45 | 0.47 | 0.49 | 0.46 | 0.756 | 0.314 | 57.36 | 5.0 |
| 18.5 | 0.48 | 0.52 | 0.47 | 0.46 | 0.49 | 0.45 | 0.764 | 0.306 | 57.31 | 4.7 |
| 19.0 | 0.50 | 0.51 | 0.48 | 0.43 | 0.45 | 0.43 | 0.760 | 0.289 | 55.57 | 4.4 |
| 19.5 | 0.50 | 0.52 | 0.48 | 0.37 | 0.41 | 0.40 | 0.755 | 0.261 | 51.56 | 4.1 |
| 20.0 | 0.54 | 0.56 | 0.51 | 0.36 | 0.37 | 0.36 | 0.768 | 0.237 | 48.12 | 3.5 |
| 20.5 | 0.58 | 0.60 | 0.54 | 0.33 | 0.37 | 0.34 | 0.789 | 0.219 | 45.57 | 2.9 |
| 21.0 | 0.59 | 0.59 | 0.55 | 0.33 | 0.35 | 0.31 | 0.789 | 0.210 | 44.79 | 2.7 |

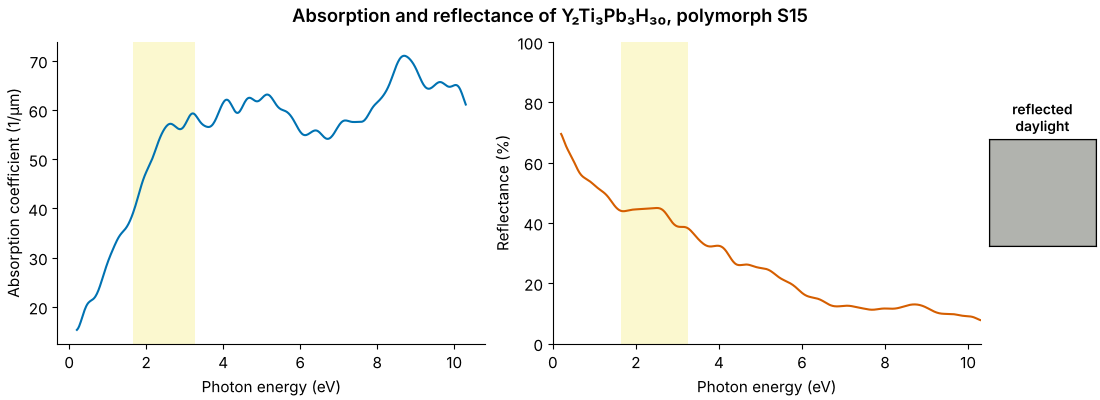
The absorption coefficient of the mean permittivity (left), and the reflectance face on as a mean over polarisations, smoothed by 0.05 eV (middle). Yellow marks the visible range. The square is the colour of reflected daylight.

Reflected daylight has the CIELAB coordinates L* 73, a* -2, b* 2, which is light grey.

### Energy loss and films

A fast electron loses energy in proportion to −Im(1/ε), which peaks at a plasmon, where ε₁ passes through zero. A peak at which ε₁ stays far from zero comes from transitions between bands, and the main plasmon can lie above the range shown. Local fields, which are left out, move such peaks.

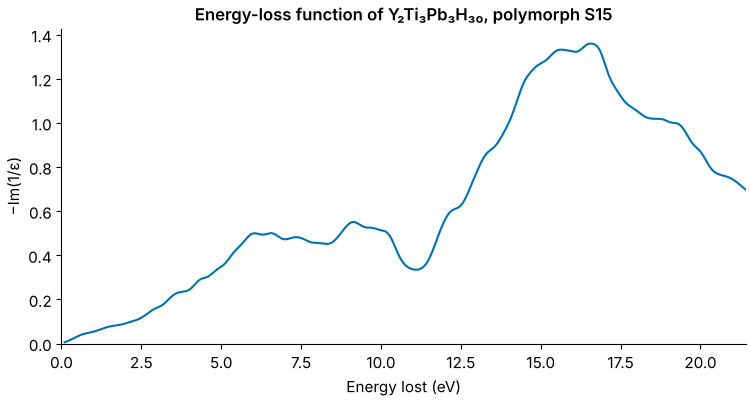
The loss function of the mean permittivity, as fast electrons would see it at small angles, smoothed by 0.1 eV.

| Peak (eV) | −Im(1/ε) | ε₁ there | ε₂ there |
| --- | --- | --- | --- |
| 9.14 | 0.55 | 0.64 | 1.53 |
| 16.56 | 1.36 | 0.32 | 0.55 |



A free-standing film of thickness d passes the share |(1 − r²) e^(iδ) / (1 − r² e^(2iδ))|² of the light, with r = (√ε − 1)/(√ε + 1) and δ = 2π √ε d/λ. The table gives it in %, for the mean permittivity.

| Wavelength (nm) | 5 nm | 20 nm | 50 nm |
| --- | --- | --- | --- |
| 193 | 74.9 | 35.3 | 7.3 |
| 248 | 71.2 | 29.9 | 5.3 |
| 355 | 69.5 | 28.8 | 6.0 |
| 405 | 66.0 | 25.2 | 5.0 |
| 486 | 62.7 | 22.3 | 4.4 |
| 589 | 61.3 | 22.0 | 5.3 |
| 656 | 61.3 | 22.2 | 5.8 |
| 1064 | 65.0 | 26.0 | 8.3 |
| 1550 | 68.3 | 29.5 | 10.4 |
| 2500 | 69.9 | 31.3 | 11.1 |

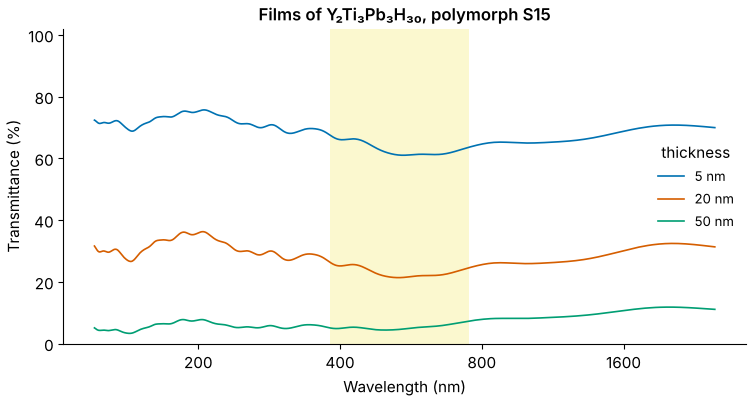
The transmittance of free-standing films of fine grains. Yellow marks the visible range.

### Error bars

Each value was found again on each mesh alone. Its error bar is their standard deviation. The meshes are close to each other, and all have the same count along a₃, so that covers only part of the sampling's error, and not the smearing, the functional or the assumed damping. Every mesh has the carriers' plasma energies, whose own error is left out.

|  | Value | 10×10×2 | 11×10×2 | 11×11×2 | ± |
| --- | --- | --- | --- | --- | --- |
| Plasma edge along x, where ε₁ first rises through zero (eV) | 0.64 | 0.72 | 0.62 | 0.58 | 0.07 |
| Plasma edge along y, where ε₁ first rises through zero (eV) | 1.65 | 1.62 | 1.51 | 1.78 | 0.14 |
| Reflectance at 193 nm (%) | 14.7 | 14.4 | 14.8 | 14.9 | 0.3 |
| Reflectance at 450 nm (%) | 42.6 | 43.5 | 41.8 | 42.4 | 0.9 |
| Reflectance at 589 nm (%) | 44.6 | 44.7 | 45.1 | 44.4 | 0.3 |
| Reflectance at 1550 nm (%) | 54.7 | 55.2 | 54.4 | 54.6 | 0.4 |

### Limits

n, k, α, the loss function and the films use the plain mean of ε, which is rough wherever ε₁ has unlike signs along the axes.

Further known sources of error: the limited number of empty bands.
